# Local structure and the atoms' vibrations: Ge2Bi3Sb3F32, polymorph F2

The nominal charges in Ge2Bi3Sb3F32 are Ge +4, Bi +3, Sb +5 and F -1.

The phonons here are calculated in the learned interatomic potential that was used for the structure search.

Total scattering and X-ray absorption fine structure see distances between atoms, blurred by vibration. Neighbours tend to move together, so the blur is less than their separate motions would give. For two atoms joined by the unit vector d, the mean square relative displacement is σ² = d·U₁·d + d·U₂·d − 2⟨(d·u₁)(d·u₂)⟩, where U is an atom's own mean square displacement and the last term is summed over all the phonons with their phases.

Polymorph F2's values are those of ordering F2-1 (P1, 40 atoms) alone. It stands for 100% of the weight at 300 K, which is its own and that of any other orderings that weren't calculated and are assigned to it. It is periodic, so disorder among the sites isn't included.

## Polymorph F2

The phonons are the learned potential's, from a supercell of 2720 atoms and a mesh of 8×6×6 wave vectors. Distances are those of its static structure, with no thermal expansion.

### Near contacts

Each row is a set of contacts that symmetry makes equal, in the first shell of its two elements. Two elements are listed if their shortest distance is within 1.25 times the larger of their nearest-neighbour distances. A shell ends at the widest gap in their distances that begins within 1.35 times the shortest. σ² is in Å². The last column is the share of the two atoms' separate motion at 300 K that their moving together removes.

| Pair | Length (Å) | In the primitive cell | σ² at 20 K | σ² at 100 K | σ² at 200 K | σ² at 300 K | σ² at 450 K | σ² at 600 K | Correlation |
| --- | --- | --- | --- | --- | --- | --- | --- | --- | --- |
| Ge–F | 1.689 | 1 | 0.0015 | 0.0015 | 0.0015 | 0.0016 | 0.0018 | 0.0021 | 94% |
| Ge–F | 1.745 | 1 | 0.0018 | 0.0019 | 0.0021 | 0.0025 | 0.0031 | 0.0038 | 90% |
| Ge–F | 1.771 | 1 | 0.0020 | 0.0020 | 0.0022 | 0.0025 | 0.0031 | 0.0038 | 88% |
| Ge–F | 1.778 | 1 | 0.0020 | 0.0020 | 0.0022 | 0.0025 | 0.0031 | 0.0038 | 87% |
| Ge–F | 1.784 | 1 | 0.0020 | 0.0021 | 0.0023 | 0.0026 | 0.0033 | 0.0041 | 88% |
| Ge–F | 1.787 | 1 | 0.0020 | 0.0021 | 0.0023 | 0.0027 | 0.0034 | 0.0042 | 90% |
| Ge–F | 1.817 | 1 | 0.0022 | 0.0023 | 0.0026 | 0.0030 | 0.0039 | 0.0049 | 87% |
| Ge–F | 1.817 | 1 | 0.0022 | 0.0023 | 0.0026 | 0.0030 | 0.0039 | 0.0049 | 90% |
| Ge–F | 1.834 | 1 | 0.0024 | 0.0025 | 0.0028 | 0.0034 | 0.0044 | 0.0056 | 89% |
| Ge–F | 1.843 | 1 | 0.0025 | 0.0026 | 0.0030 | 0.0036 | 0.0048 | 0.0061 | 81% |
| Ge–F | 1.849 | 1 | 0.0024 | 0.0025 | 0.0029 | 0.0035 | 0.0046 | 0.0058 | 85% |
| Ge–F | 1.863 | 1 | 0.0026 | 0.0027 | 0.0031 | 0.0038 | 0.0051 | 0.0065 | 80% |
| Sb–F | 1.836 | 1 | 0.0014 | 0.0014 | 0.0015 | 0.0015 | 0.0018 | 0.0021 | 96% |
| Sb–F | 1.836 | 1 | 0.0014 | 0.0014 | 0.0014 | 0.0015 | 0.0018 | 0.0021 | 95% |
| Sb–F | 1.838 | 1 | 0.0014 | 0.0014 | 0.0015 | 0.0015 | 0.0018 | 0.0021 | 95% |
| Sb–F | 1.840 | 1 | 0.0014 | 0.0014 | 0.0015 | 0.0016 | 0.0018 | 0.0021 | 96% |
| Sb–F | 1.840 | 1 | 0.0014 | 0.0014 | 0.0015 | 0.0016 | 0.0018 | 0.0021 | 96% |
| Sb–F | 1.843 | 1 | 0.0015 | 0.0015 | 0.0015 | 0.0016 | 0.0018 | 0.0022 | 96% |
| Sb–F | 1.893 | 1 | 0.0017 | 0.0017 | 0.0018 | 0.0020 | 0.0024 | 0.0029 | 92% |
| Sb–F | 1.894 | 1 | 0.0017 | 0.0018 | 0.0019 | 0.0021 | 0.0025 | 0.0031 | 94% |
| Sb–F | 1.895 | 1 | 0.0017 | 0.0017 | 0.0018 | 0.0020 | 0.0024 | 0.0029 | 91% |
| Sb–F | 1.896 | 1 | 0.0018 | 0.0018 | 0.0019 | 0.0022 | 0.0027 | 0.0033 | 90% |
| Sb–F | 1.897 | 1 | 0.0017 | 0.0018 | 0.0019 | 0.0021 | 0.0026 | 0.0032 | 94% |
| Sb–F | 1.899 | 1 | 0.0017 | 0.0018 | 0.0019 | 0.0021 | 0.0026 | 0.0031 | 94% |
| Sb–F | 1.903 | 1 | 0.0018 | 0.0018 | 0.0019 | 0.0021 | 0.0026 | 0.0032 | 92% |
| Sb–F | 1.905 | 1 | 0.0017 | 0.0018 | 0.0019 | 0.0021 | 0.0026 | 0.0032 | 94% |
| Sb–F | 1.908 | 1 | 0.0018 | 0.0018 | 0.0020 | 0.0023 | 0.0028 | 0.0034 | 94% |
| Sb–F | 1.920 | 1 | 0.0019 | 0.0019 | 0.0021 | 0.0023 | 0.0029 | 0.0036 | 92% |
| Sb–F | 1.922 | 1 | 0.0019 | 0.0020 | 0.0021 | 0.0025 | 0.0031 | 0.0039 | 93% |
| Sb–F | 1.937 | 1 | 0.0020 | 0.0020 | 0.0021 | 0.0025 | 0.0031 | 0.0038 | 91% |
| Bi–F | 2.104 | 1 | 0.0024 | 0.0025 | 0.0030 | 0.0037 | 0.0049 | 0.0062 | 84% |
| Bi–F | 2.137 | 1 | 0.0026 | 0.0028 | 0.0035 | 0.0045 | 0.0062 | 0.0080 | 81% |
| Bi–F | 2.220 | 1 | 0.0028 | 0.0033 | 0.0046 | 0.0061 | 0.0086 | 0.0111 | 65% |
| Bi–F | 2.243 | 1 | 0.0031 | 0.0036 | 0.0050 | 0.0067 | 0.0095 | 0.0124 | 72% |
| Bi–F | 2.265 | 1 | 0.0031 | 0.0036 | 0.0050 | 0.0067 | 0.0095 | 0.0123 | 72% |
| Bi–F | 2.269 | 1 | 0.0032 | 0.0037 | 0.0050 | 0.0067 | 0.0095 | 0.0124 | 74% |
| Bi–F | 2.274 | 1 | 0.0032 | 0.0043 | 0.0064 | 0.0088 | 0.0127 | 0.0166 | 63% |
| Bi–F | 2.300 | 1 | 0.0037 | 0.0044 | 0.0064 | 0.0087 | 0.0125 | 0.0164 | 69% |
| Bi–F | 2.328 | 1 | 0.0039 | 0.0048 | 0.0070 | 0.0097 | 0.0139 | 0.0182 | 72% |
| Bi–F | 2.336 | 1 | 0.0038 | 0.0046 | 0.0067 | 0.0092 | 0.0132 | 0.0173 | 69% |
| Bi–F | 2.395 | 1 | 0.0031 | 0.0043 | 0.0067 | 0.0094 | 0.0135 | 0.0177 | 51% |
| Bi–F | 2.396 | 1 | 0.0043 | 0.0054 | 0.0081 | 0.0113 | 0.0164 | 0.0215 | 60% |
| Bi–F | 2.397 | 1 | 0.0034 | 0.0046 | 0.0070 | 0.0097 | 0.0139 | 0.0183 | 58% |
| Bi–F | 2.417 | 1 | 0.0037 | 0.0056 | 0.0091 | 0.0129 | 0.0188 | 0.0248 | 53% |
| Bi–F | 2.446 | 1 | 0.0042 | 0.0062 | 0.0100 | 0.0142 | 0.0206 | 0.0272 | 52% |
| Bi–F | 2.479 | 1 | 0.0053 | 0.0079 | 0.0130 | 0.0186 | 0.0273 | 0.0361 | 38% |
| Bi–F | 2.499 | 1 | 0.0033 | 0.0051 | 0.0083 | 0.0117 | 0.0170 | 0.0223 | 56% |
| Bi–F | 2.510 | 1 | 0.0050 | 0.0069 | 0.0110 | 0.0156 | 0.0228 | 0.0301 | 48% |
| Bi–F | 2.511 | 1 | 0.0035 | 0.0054 | 0.0088 | 0.0125 | 0.0182 | 0.0240 | 57% |
| Bi–F | 2.540 | 1 | 0.0047 | 0.0071 | 0.0117 | 0.0168 | 0.0246 | 0.0325 | 43% |
| Bi–F | 2.555 | 1 | 0.0050 | 0.0095 | 0.0168 | 0.0244 | 0.0360 | 0.0477 | 31% |
| Bi–F | 2.560 | 1 | 0.0055 | 0.0086 | 0.0144 | 0.0208 | 0.0306 | 0.0405 | 42% |
| Bi–F | 2.571 | 1 | 0.0046 | 0.0083 | 0.0144 | 0.0208 | 0.0306 | 0.0405 | 27% |
| Bi–F | 2.584 | 1 | 0.0039 | 0.0070 | 0.0120 | 0.0173 | 0.0254 | 0.0336 | 39% |
| Bi–F | 2.639 | 1 | 0.0065 | 0.0115 | 0.0202 | 0.0294 | 0.0435 | 0.0576 | 32% |
| Bi–F | 2.688 | 1 | 0.0042 | 0.0088 | 0.0157 | 0.0228 | 0.0337 | 0.0447 | 34% |
| Bi–F | 2.722 | 1 | 0.0091 | 0.0214 | 0.0399 | 0.0589 | 0.0877 | 0.1167 | −8% |

Where a shell is narrow, a measurement sees its thermal σ² and the static variance of its lengths added together. By kind, and split at any gap of over 0.2 Å, these are:

| Pair | Contacts in the primitive cell | Mean length (Å) | Static variance (Å²) | Thermal σ² at 20 K (Å²) | At 300 K | Range of lengths (Å) | Range of σ² at 300 K |
| --- | --- | --- | --- | --- | --- | --- | --- |
| Ge–F | 12 | 1.798 | 0.0023 | 0.0021 | 0.0029 | 1.689 to 1.863 | 0.0016 to 0.0038 |
| Sb–F | 18 | 1.883 | 0.0011 | 0.0017 | 0.0020 | 1.836 to 1.937 | 0.0015 to 0.0025 |
| Bi–F | 27 | 2.422 | 0.0256 | 0.0041 | 0.0147 | 2.104 to 2.722 | 0.0037 to 0.0589 |

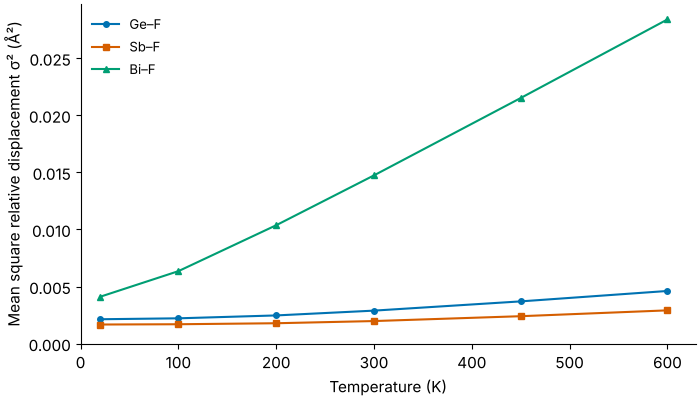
The mean σ² of each kind of near contact in F2. A stiff bond has a small value that rises slowly.

### Pair distribution

Every pair within 13.5 Å adds a Gaussian of variance σ² at its distance. With ρᵢⱼ(r) the pairs of two elements per Å and per atom, each counted from both of its atoms, ρ the atoms per Å³ and w an element's weight, G(r) = Σ wᵢ·wⱼ·ρᵢⱼ(r)/(⟨w⟩²·r) − 4πr·ρ. Here ρ = 1/14.769. For X-rays w is taken as the atomic number, and for neutrons it is the natural element's scattering length in pymatgen's table. At 300 K, in 1/Å²:

| r (Å) | X-rays | neutrons |
| --- | --- | --- |
| 1.20 | −1.02 | −1.02 |
| 1.30 | −1.11 | −1.11 |
| 1.40 | −1.19 | −1.19 |
| 1.50 | −1.28 | −1.28 |
| 1.60 | −1.34 | −1.32 |
| 1.70 | −0.80 | −0.42 |
| 1.80 | 1.63 | 1.99 |
| 1.90 | 2.89 | 1.92 |
| 2.00 | −1.05 | −1.24 |
| 2.10 | −0.90 | −1.22 |
| 2.20 | −0.20 | −0.78 |
| 2.30 | 0.42 | −0.14 |
| 2.40 | 0.58 | 0.84 |
| 2.50 | 0.56 | 2.13 |
| 2.60 | 0.25 | 3.02 |
| 2.70 | −0.48 | 2.38 |
| 2.80 | −1.30 | 0.72 |
| 2.90 | −1.85 | −0.53 |
| 3.00 | −2.14 | −1.13 |
| 3.10 | −2.27 | −1.41 |
| 3.20 | −2.27 | −1.52 |
| 3.30 | −1.43 | −1.31 |
| 3.40 | −0.53 | −1.00 |
| 3.50 | −1.01 | −0.90 |
| 3.60 | −0.40 | −0.73 |
| 3.70 | −0.40 | −0.58 |
| 3.80 | −0.93 | −0.68 |
| 3.90 | −0.46 | −0.81 |
| 4.00 | 0.69 | −0.43 |
| 4.10 | 1.87 | 0.04 |
| 4.20 | 3.73 | 0.70 |
| 4.30 | 4.06 | 1.08 |
| 4.40 | 2.24 | 1.01 |
| 4.50 | 0.59 | 0.78 |
| 4.60 | −0.09 | 0.60 |
| 4.70 | −0.51 | 0.53 |
| 4.80 | −0.65 | 0.58 |
| 4.90 | −0.59 | 0.59 |
| 5.00 | −0.35 | 0.56 |
| 5.10 | −0.01 | 0.50 |
| 5.20 | 0.24 | 0.32 |
| 5.30 | 0.50 | 0.07 |
| 5.40 | 0.68 | −0.15 |
| 5.50 | 0.64 | −0.30 |
| 5.60 | 0.45 | −0.35 |
| 5.70 | 0.06 | −0.36 |
| 5.80 | −0.38 | −0.43 |
| 5.90 | −0.57 | −0.42 |
| 6.00 | −0.49 | −0.31 |
| 6.10 | −0.39 | −0.22 |
| 6.20 | −0.35 | −0.13 |
| 6.30 | −0.33 | −0.01 |
| 6.40 | −0.40 | 0.11 |
| 6.50 | −0.61 | 0.16 |
| 6.60 | −0.70 | 0.18 |
| 6.70 | −0.49 | 0.19 |
| 6.80 | −0.37 | 0.13 |
| 6.90 | −0.57 | −0.03 |
| 7.00 | −0.76 | −0.20 |
| 7.10 | −0.91 | −0.36 |
| 7.20 | −1.00 | −0.48 |
| 7.30 | −1.03 | −0.53 |
| 7.40 | −1.13 | −0.55 |
| 7.50 | −1.12 | −0.52 |
| 7.60 | −1.02 | −0.46 |
| 7.70 | −1.00 | −0.39 |
| 7.80 | −0.88 | −0.27 |
| 7.90 | −0.30 | −0.05 |
| 8.00 | 0.86 | 0.27 |

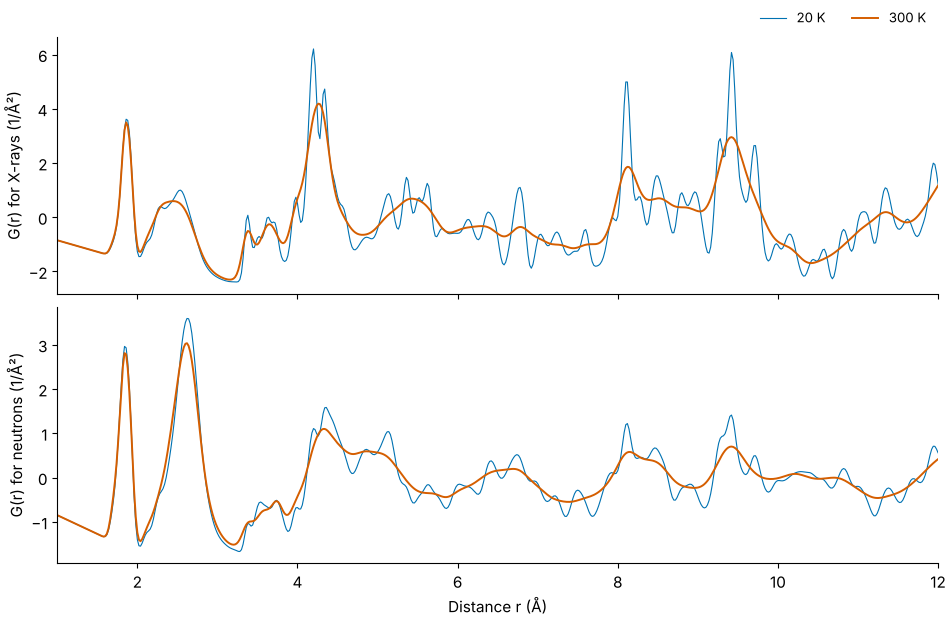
The reduced pair distribution function of F2 at 20 and 300 K, weighted for X-rays and for neutrons. The peaks' widths come from harmonic vibration alone, with no instrument's blur.

### Kinetic energies and isotopes

An atom's kinetic energy K is half of its share of every mode's energy, and its mean force constant is its mass times its mean square angular frequency. K exceeds the classical 3kT/2 by an amount that, when hot, goes as the force constant over the mass, so among one element's sites the stiffest draws the heavy isotopes most. Modes too soft to count elsewhere are given their classical energy here. For a nominal isotope one unit heavier than the element's mean mass m, whether or not it has one, ln β = (K/kT − 3/2)/(m + 1), to first order in the mass. For the first site below at 300 K that is (49.880/25.852 − 1.5)/(19.00 + 1) = 21.47×10⁻³. Between two phases at equilibrium the difference of their 1000 ln β is the vibrational part of the fractionation, per thousand. In the heaviest elements the nucleus's size matters more.

| Element | Atoms | Nearest neighbour (Å) | K at 20 K (meV) | K at 300 K | K at 600 K | Force constant (N/m) | 1000 ln β at 300 K | At 600 K |
| --- | --- | --- | --- | --- | --- | --- | --- | --- |
| F | 1 | 1.843 | 30.197 | 49.880 | 83.704 | 193 | 21.47 | 5.95 |
| F | 1 | 1.787 | 32.341 | 49.186 | 83.133 | 172 | 20.13 | 5.39 |
| F | 1 | 1.836 | 30.216 | 49.982 | 83.777 | 195 | 21.67 | 6.02 |
| F | 1 | 1.843 | 29.842 | 47.555 | 82.191 | 142 | 16.98 | 4.48 |
| F | 1 | 1.920 | 30.153 | 48.198 | 82.588 | 155 | 18.22 | 4.87 |
| F | 1 | 1.778 | 30.090 | 48.247 | 82.637 | 157 | 18.32 | 4.91 |
| F | 1 | 1.895 | 29.055 | 48.365 | 82.746 | 161 | 18.54 | 5.02 |
| F | 1 | 1.849 | 32.317 | 48.880 | 82.914 | 165 | 19.54 | 5.18 |
| F | 1 | 2.104 | 26.983 | 46.002 | 81.344 | 116 | 13.97 | 3.66 |
| F | 1 | 1.863 | 28.780 | 47.151 | 81.981 | 136 | 16.20 | 4.28 |
| F | 1 | 1.903 | 29.974 | 48.405 | 82.727 | 160 | 18.62 | 5.00 |
| F | 1 | 1.893 | 28.670 | 48.034 | 82.550 | 155 | 17.90 | 4.83 |
| F | 1 | 1.840 | 31.270 | 50.165 | 83.854 | 197 | 22.03 | 6.09 |
| F | 1 | 1.905 | 31.292 | 48.990 | 83.052 | 170 | 19.75 | 5.32 |
| F | 1 | 1.817 | 32.149 | 48.751 | 82.858 | 163 | 19.29 | 5.13 |
| F | 1 | 1.771 | 29.858 | 48.087 | 82.543 | 154 | 18.01 | 4.82 |
| F | 1 | 1.745 | 31.212 | 49.337 | 83.292 | 178 | 20.42 | 5.55 |
| F | 1 | 1.922 | 30.729 | 48.374 | 82.678 | 158 | 18.56 | 4.95 |
| F | 1 | 1.897 | 30.173 | 48.796 | 82.964 | 168 | 19.38 | 5.23 |
| F | 1 | 1.899 | 29.473 | 48.199 | 82.622 | 157 | 18.22 | 4.90 |
| F | 1 | 1.937 | 28.919 | 47.461 | 82.166 | 142 | 16.79 | 4.46 |
| F | 1 | 1.840 | 30.238 | 49.860 | 83.693 | 192 | 21.44 | 5.94 |
| F | 1 | 1.689 | 31.914 | 50.930 | 84.367 | 215 | 23.51 | 6.59 |
| F | 1 | 1.896 | 30.585 | 48.512 | 82.782 | 162 | 18.83 | 5.05 |
| F | 1 | 1.834 | 31.445 | 48.217 | 82.543 | 153 | 18.26 | 4.82 |
| F | 1 | 1.908 | 30.757 | 48.622 | 82.833 | 163 | 19.04 | 5.10 |
| F | 1 | 1.838 | 30.847 | 50.084 | 83.817 | 196 | 21.87 | 6.06 |
| F | 1 | 2.137 | 25.512 | 45.300 | 80.966 | 104 | 12.62 | 3.30 |
| F | 1 | 1.784 | 30.353 | 48.252 | 82.624 | 157 | 18.32 | 4.90 |
| F | 1 | 1.836 | 30.834 | 50.163 | 83.872 | 198 | 22.02 | 6.11 |
| F | 1 | 1.817 | 30.919 | 48.202 | 82.555 | 154 | 18.23 | 4.83 |
| F | 1 | 1.894 | 29.679 | 48.296 | 82.677 | 159 | 18.41 | 4.95 |
| Ge | 1 | 1.689 | 29.502 | 48.446 | 82.799 | 623 | 5.08 | 1.38 |
| Ge | 1 | 1.745 | 28.908 | 48.207 | 82.633 | 601 | 4.95 | 1.33 |
| Sb | 1 | 1.836 | 23.989 | 46.664 | 81.872 | 863 | 2.48 | 0.68 |
| Sb | 1 | 1.840 | 23.436 | 46.626 | 81.854 | 860 | 2.47 | 0.68 |
| Sb | 1 | 1.836 | 23.399 | 46.601 | 81.840 | 857 | 2.47 | 0.67 |
| Bi | 1 | 2.104 | 9.665 | 40.030 | 78.199 | 215 | 0.23 | 0.06 |
| Bi | 1 | 2.220 | 9.757 | 39.911 | 78.134 | 193 | 0.21 | 0.05 |
| Bi | 1 | 2.265 | 9.724 | 39.938 | 78.148 | 198 | 0.21 | 0.05 |

## Limits

As a test, six supercells were drawn from the harmonic phonons' own distribution of displacements, with zero-point motion. This is the rms force that the harmonic constants miss in them, as a share of the whole, at the first of 100, 300 and 600 K where it passes 40%. The test's supercell is smaller than the phonons', and has harmonic constants of its own. A large share need not shift an element's mean frequency much.

| T (K) | All atoms of F2 | F | Ge | Sb | Bi |
| --- | --- | --- | --- | --- | --- |
| 300 | 37% | 39% | 33% | 34% | 42% |
| 600 | 54% | 59% | 42% | 43% | 57% |

The motion is harmonic, so the peaks are symmetric. These values have no error bar of their own. With the force constants interpolated between the supercell's own wave vectors, F2 has imaginary modes down to 0.36i THz, which are left out of any sum that meets them. At q = (−1/18, −1/18, 2/9) in the conventional cell's reciprocal axes, interpolation gives 0.36i THz, and a supercell that holds that wave vector gives 0.46 THz. So that mode is an artefact of the interpolation. False softness tends to overstate the atoms' thermal motion, and makes other values that hang on the lowest modes less sure. In F2 54% of the rms force at 600 K isn't harmonic, so its values at that temperature and above are rough. For Bi in F2 42% of the rms force isn't harmonic at 300 K, so that element's motion is rough from there. No separate long-range electric term is added to the phonons, so the splitting of longitudinal from transverse optical modes is missing at Γ and rough near it.
